# The vibrations of Sr6Ti3Ge2RuO18

The nominal charges in Sr6Ti3Ge2RuO18 are Sr +2, Ti +4, Ge +4, Ru +4 and O -2. These are the harmonic vibrations of its low states, in a learned interatomic potential.

## S1, at 0.0 meV/atom

Harmonic phonons, in a supercell of 90 atoms: the mean frequency is 9.94 THz and the highest 25.56 THz.
At the few wave vectors tested for instability, no mode lies below 0.3i THz.
On the mesh, 0.6% of the modes came out below 0.3i THz. Imaginary modes count as real in what follows.
The zero-point energy is 61.9 meV/atom. The vibrational free energy is 32.2 meV/atom at 300 K and -186.6 at 900 K, with entropies of 2.52 and 5.50 k per atom.

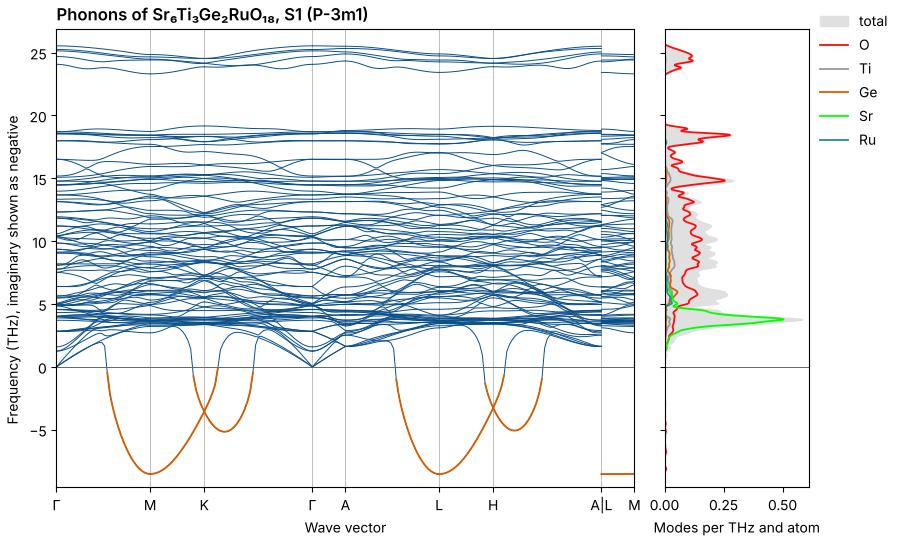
The phonon dispersion of S1, the lowest state, and its density of states by element, from finite displacements in a supercell of 960 atoms in the learned potential, with no splitting of longitudinal and transverse optical modes at Γ. Branches fall to 8.55i THz, and 0.8% of all modes lie below 0.3i THz, so it is dynamically unstable. The top tenth of the frequency range, which ends near 25.5 THz, is 95% O by kinetic energy.

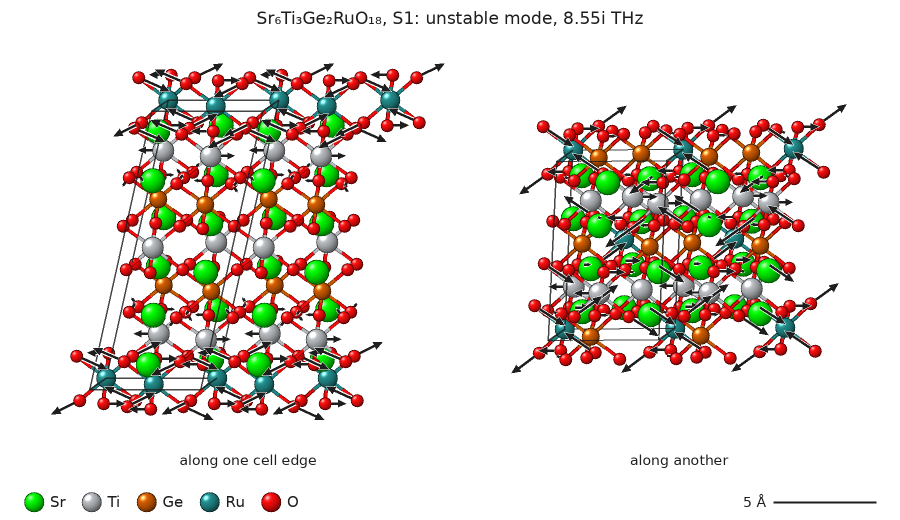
The softest mode of S1 among the wave vectors that the supercell holds, 8.55i THz at q = (0, 0.5, 0.5) in the primitive cell's axes, which is 76% O and 22% Ti by kinetic energy. Moved along it and relaxed, the structure fell by 0.5 meV/atom. The arrows give the atoms' displacements, much enlarged and seen along two edges of the cell. Those under 15% of the largest are left out.

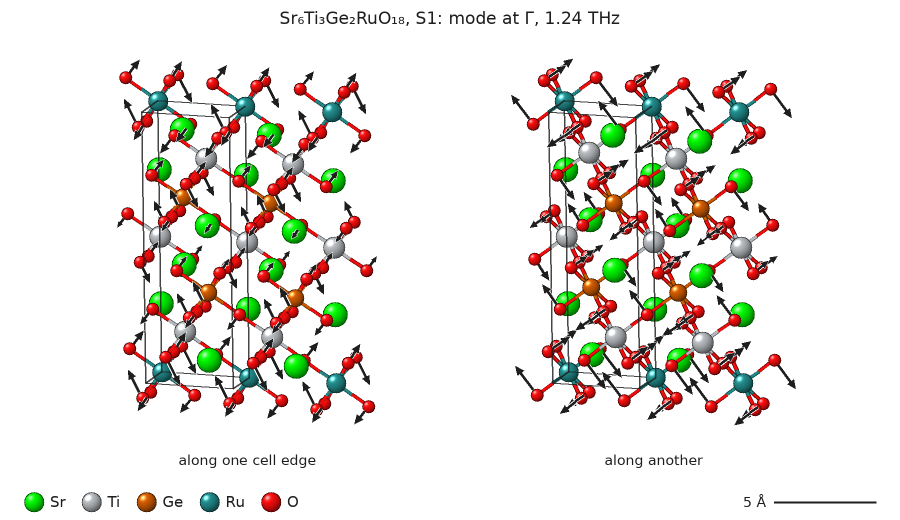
The lowest optical mode at Γ, in S1: 1.24 THz (41 cm⁻¹). By kinetic energy it is 99% O. The arrows give the atoms' displacements, much enlarged and seen along two edges of the cell. Those under 15% of the largest are left out.

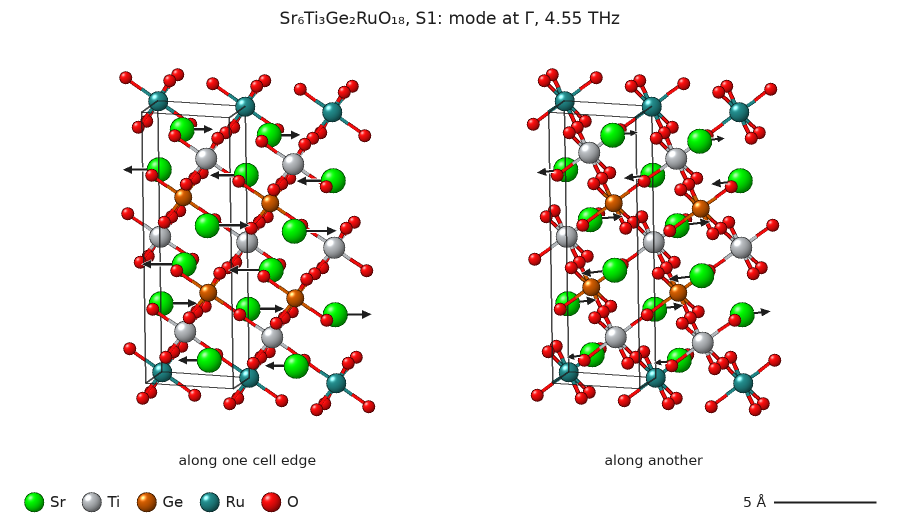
The mode at Γ in which Sr carries most of the motion, in S1: 4.55 THz (152 cm⁻¹). By kinetic energy it is 100% Sr. The arrows give the atoms' displacements, much enlarged and seen along two edges of the cell. Those under 15% of the largest are left out.

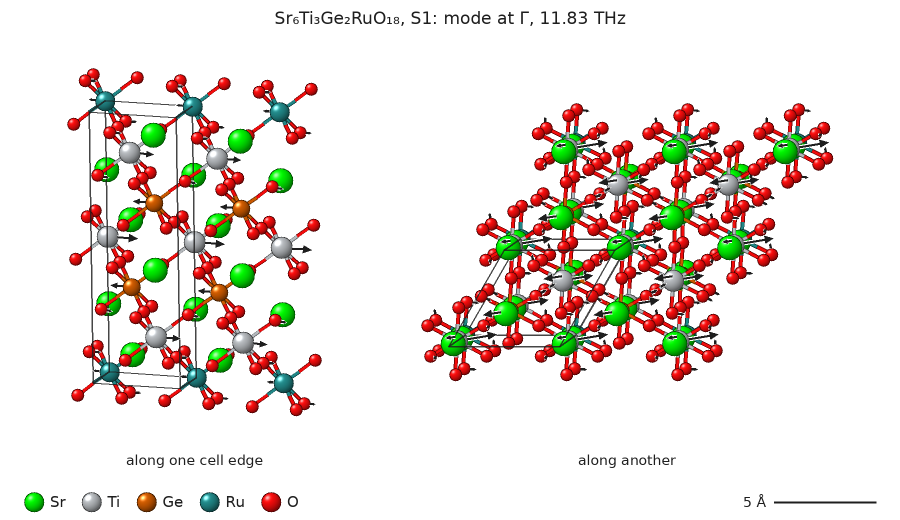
The mode at Γ in which Ti carries most of the motion, in S1: 11.83 THz (395 cm⁻¹). By kinetic energy it is 56% Ti and 33% Ge. The arrows give the atoms' displacements, much enlarged and seen along two edges of the cell. Those under 15% of the largest are left out.

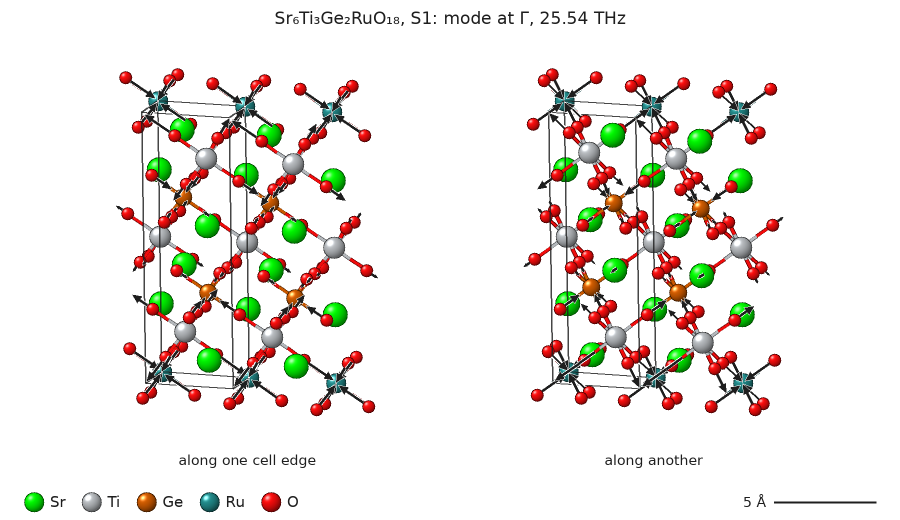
The highest mode at Γ, in S1: 25.54 THz (852 cm⁻¹). By kinetic energy it is 99% O. The arrows give the atoms' displacements, much enlarged and seen along two edges of the cell. Those under 15% of the largest are left out.
